# The vibrations of Rb3SrCaCdCl9

The nominal charges in Rb3SrCaCdCl9 are Rb +1, Sr +2, Ca +2, Cd +2 and Cl -1. These are the harmonic vibrations of its low states, in a learned interatomic potential.

## S1, at 0.0 meV/atom

Harmonic phonons, in a supercell of 60 atoms: the mean frequency is 3.72 THz and the highest 8.62 THz.
This small supercell only interpolates most wave vectors, so imaginary modes in it are weak evidence of instability. They came out at q = (0.5, 0, 0.5), 0.59i THz (its cell is too large to follow); q = (0.5, 0, 0), 0.53i THz (its cell is too large to follow); q = (0.5, 0.5, 0), 0.44i THz (its cell is too large to follow); q = (0.5, 0.5, 0.5), 0.37i THz (its cell is too large to follow).
The zero-point energy is 23.1 meV/atom. The vibrational free energy is -53.5 meV/atom at 300 K and -420.0 at 900 K, with entropies of 5.18 and 8.43 k per atom.

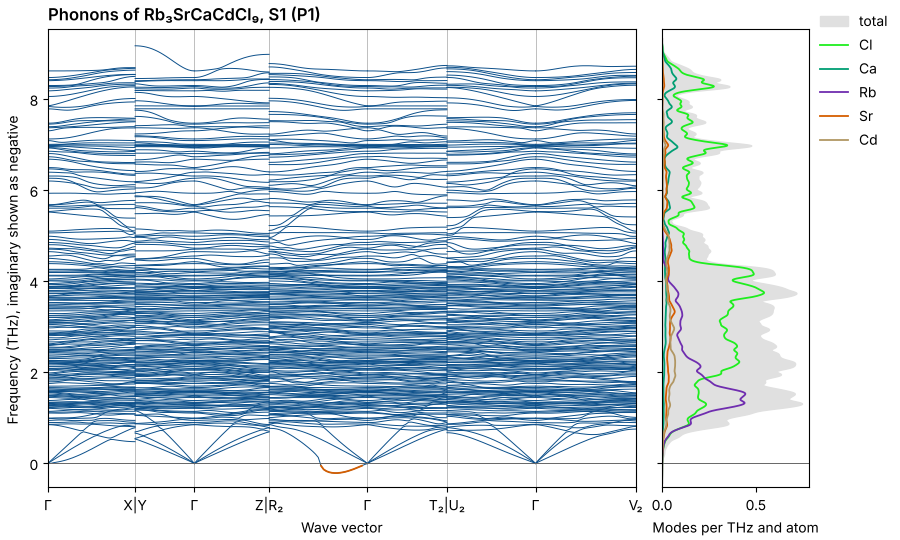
The phonon dispersion of S1, the lowest state, and its density of states by element, from finite displacements in a supercell of 480 atoms in the learned potential, with no splitting of longitudinal and transverse optical modes at Γ. A branch dips to 0.22i THz, but only where it is interpolated: at the wave vectors that the supercell holds, none is imaginary. The search's smaller supercell had given 0.59i THz at q = (0.5, 0, 0.5), which this one doesn't bear out. The top tenth of the frequency range, which ends near 9.1 THz, is 70% Cl and 26% Ca by kinetic energy, and the lowest 15% of the modes are 53% Rb and 34% Cl.

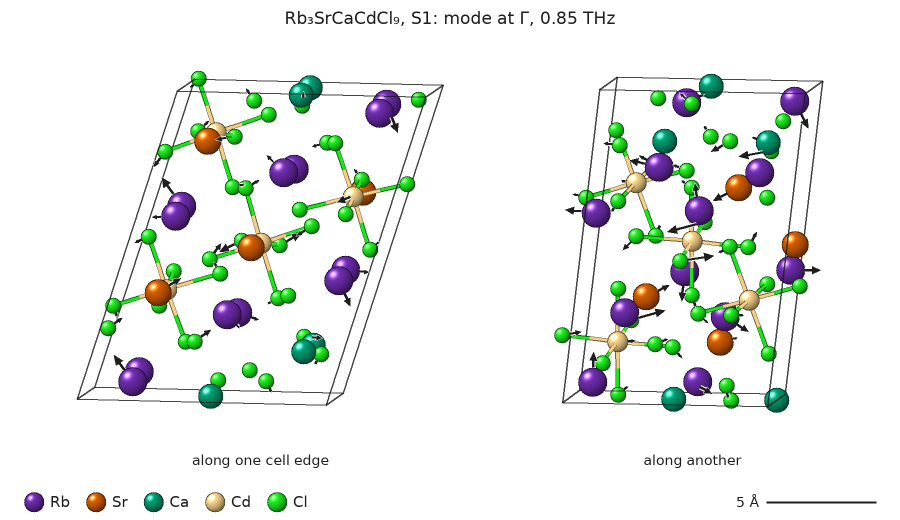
The lowest optical mode at Γ, in S1: 0.85 THz (28 cm⁻¹). By kinetic energy it is 44% Rb, 42% Cl and 11% Sr. The arrows give the atoms' displacements, much enlarged and seen along two edges of the cell. Those under 15% of the largest are left out.

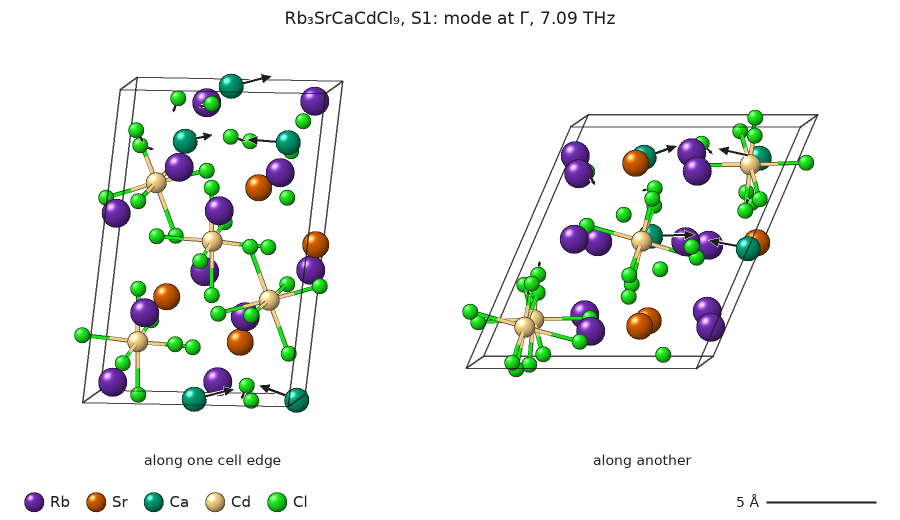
The mode at Γ in which Ca carries most of the motion, in S1: 7.09 THz (236 cm⁻¹). By kinetic energy it is 84% Ca and 15% Cl. The arrows give the atoms' displacements, much enlarged and seen along two edges of the cell. Those under 15% of the largest are left out.

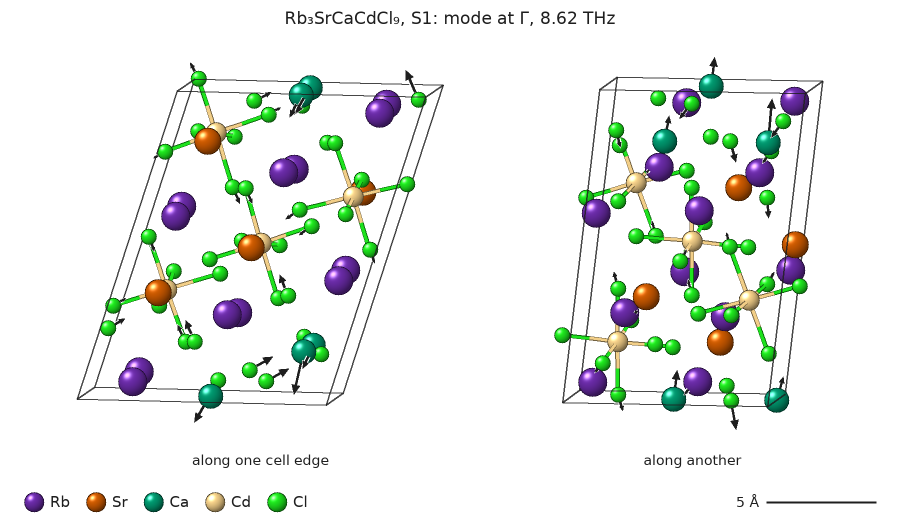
The highest mode at Γ, in S1: 8.62 THz (287 cm⁻¹). By kinetic energy it is 58% Cl and 39% Ca. The arrows give the atoms' displacements, much enlarged and seen along two edges of the cell. Those under 15% of the largest are left out.

## S5, at +0.2 meV/atom

Harmonic phonons, in a supercell of 120 atoms: the mean frequency is 3.88 THz and the highest 8.71 THz.
At the few wave vectors tested for instability, no mode lies below 0.3i THz.
The zero-point energy is 24.1 meV/atom. The vibrational free energy is -46.3 meV/atom at 300 K and -398.5 at 900 K, with entropies of 4.91 and 8.15 k per atom.

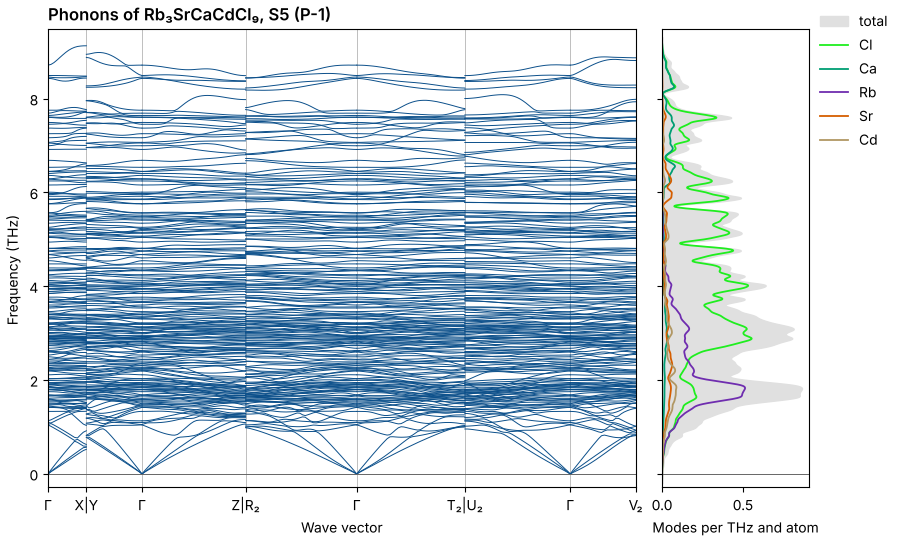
The phonon dispersion of S5, at +0.2 meV/atom, and its density of states by element, from finite displacements in a supercell of 960 atoms in the learned potential, with no splitting of longitudinal and transverse optical modes at Γ. No branch is imaginary. The top tenth of the frequency range, which ends near 9.1 THz, is 51% Cl and 47% Ca by kinetic energy, and the lowest 15% of the modes are 49% Rb and 29% Cl.
